# Photoelasticity: Al5N3P2O12, polymorph S1

The nominal charges in Al5N3P2O12 are Al +3, N +5, P -3 and O -2.

The modes are from r²SCAN+rVV10, and the response to a field from r²SCAN, in our DFT code.

A strain changes the refractive indices. The photoelastic tensor p is the slope of the inverse of ε∞ against the strain.

The relaxed cell was strained in each of the six ways, in both senses, with the atoms held at their fractional places. The stress in GPa, positive in tension, and the forces in eV/Å are from r²SCAN+rVV10 on a mesh of 4×3×3 k-points. ε∞ is from r²SCAN on a mesh of 3×3×2. Shears are engineering strains, and tensors are listed as xx, yy, zz, yz, xz and xy. Our DFT code returned:

```
strain xx +1%
stress 3.5860 0.8316 0.9130 0.0487 0.1525 0.2772
ε∞ 2.493340 2.488650 2.452490 -0.034453 0.015442 0.015080
N1 -0.00831 -0.02673 0.02937
N2 1.03893 0.50057 0.29410
N3 -0.05122 0.13755 0.01606
N4 0.04803 -0.13754 -0.00911
N5 -1.04550 -0.50396 -0.29768
N6 0.00642 0.01966 -0.03797
O1 -0.31479 0.20651 -0.12659
O2 0.00394 0.05093 -0.00807
O3 0.05784 0.03825 -0.13246
O4 0.05280 0.04697 -0.00900
O5 0.07756 -0.02158 -0.04433
O6 -0.00097 0.07311 -0.04519
O7 0.34764 0.03207 -0.03588
O8 -0.01975 -0.01477 0.00071
O9 0.11342 -0.03398 -0.00980
O10 0.45175 0.08900 -0.13505
O11 0.11470 -0.00914 0.04384
O12 0.02445 -0.03613 -0.00724
O13 -0.02732 0.07178 -0.00935
O14 -0.03448 0.01236 -0.05787
O15 -0.01231 -0.06079 -0.04456
O16 -0.01312 -0.01711 0.03537
O17 -0.11633 0.00272 -0.01236
O18 -0.02350 -0.01881 -0.10744
O19 -0.38103 0.16260 -0.00021
O20 0.05119 -0.08882 0.02480
O21 -0.08222 0.02784 0.08535
O22 -0.07832 -0.07383 -0.02151
O23 -0.00033 -0.00658 0.00355
O24 0.03478 0.06177 -0.02751
Al1 -0.20528 -0.10544 -0.00552
Al2 -0.13596 0.04553 -0.09302
Al3 -0.11801 0.05555 -0.02669
Al4 -0.05432 0.10399 -0.01011
Al5 0.07352 0.07640 -0.11659
Al6 0.02262 0.06362 0.11404
Al7 0.06932 0.02185 -0.12942
Al8 -0.02337 -0.06328 0.15208
Al9 0.00064 0.10300 0.08175
Al10 -0.08282 -0.18952 0.06901
P1 -0.21892 -0.08994 0.28329
P2 0.41676 -0.14457 -0.04146
P3 0.28811 -0.11791 0.21139
P4 -0.24628 -0.24319 0.15734

strain xx -1%
stress -3.7728 -0.8405 -0.9165 -0.0458 -0.1644 -0.2893
ε∞ 2.473811 2.495596 2.458781 -0.034298 0.014650 0.015320
N1 0.00842 0.02774 -0.03121
N2 -1.09632 -0.53931 -0.31643
N3 0.05123 -0.13961 -0.01493
N4 -0.04648 0.13939 0.00861
N5 1.10221 0.54317 0.31898
N6 -0.00610 -0.01850 0.03535
O1 0.35385 -0.22305 0.14281
O2 -0.00483 -0.05507 0.00843
O3 -0.07389 -0.03847 0.13843
O4 -0.05969 -0.05074 0.01260
O5 -0.07865 0.01862 0.05027
O6 -0.00019 -0.07443 0.04528
O7 -0.38522 -0.03491 0.05083
O8 0.01866 0.01365 0.00208
O9 -0.12112 0.04177 0.01203
O10 -0.50078 -0.10387 0.14593
O11 -0.12488 0.01265 -0.04710
O12 -0.02663 0.03874 0.00110
O13 0.03440 -0.07619 0.01232
O14 0.03274 -0.01160 0.05244
O15 0.00766 0.06424 0.04611
O16 0.01259 0.01783 -0.03528
O17 0.12716 -0.00500 0.01230
O18 0.02417 0.01983 0.10823
O19 0.42584 -0.17912 0.00159
O20 -0.07048 0.09435 -0.02022
O21 0.09100 -0.02531 -0.09273
O22 0.08880 0.07779 0.01712
O23 0.00125 0.00703 -0.00183
O24 -0.03366 -0.06166 0.02583
Al1 0.22956 0.11557 0.00622
Al2 0.15742 -0.05592 0.09643
Al3 0.14815 -0.05896 0.02876
Al4 0.05398 -0.10945 0.01153
Al5 -0.08804 -0.07995 0.12068
Al6 -0.02130 -0.07245 -0.12253
Al7 -0.07609 -0.03088 0.14386
Al8 0.02655 0.07208 -0.16158
Al9 0.00389 -0.11374 -0.08769
Al10 0.09233 0.20938 -0.07235
P1 0.24435 0.10005 -0.29790
P2 -0.47651 0.15558 0.04482
P3 -0.33419 0.12544 -0.22645
P4 0.28887 0.26326 -0.17272

strain yy +1%
stress 0.8359 3.2278 1.0011 -0.0187 0.0553 -0.0468
ε∞ 2.479984 2.499157 2.452453 -0.034049 0.014718 0.015676
N1 -0.12480 -0.31115 0.44258
N2 0.25105 0.12975 0.06318
N3 -0.42569 1.34837 0.07876
N4 0.42909 -1.35385 -0.07252
N5 -0.24762 -0.11245 -0.07592
N6 0.12158 0.34044 -0.45199
O1 0.01976 0.05028 -0.02858
O2 -0.04704 -0.04806 -0.03865
O3 -0.04317 0.06303 -0.04374
O4 0.02644 0.11457 0.05856
O5 -0.01466 -0.09049 0.02504
O6 0.17956 0.41234 0.12945
O7 0.01257 0.03627 0.00818
O8 -0.03028 -0.06808 0.03824
O9 0.01146 0.01032 0.00862
O10 0.01278 0.02595 -0.04126
O11 -0.00099 -0.05493 -0.05359
O12 0.06315 -0.32839 0.18162
O13 -0.03166 0.00154 -0.02744
O14 -0.02660 -0.18245 0.13982
O15 0.08314 -0.12764 0.04401
O16 0.05361 -0.02419 0.01213
O17 -0.00190 0.03870 -0.02185
O18 0.04457 -0.04670 -0.04368
O19 -0.02040 0.05524 -0.02589
O20 -0.00089 -0.15963 0.02066
O21 0.16570 0.42978 0.11257
O22 0.03135 -0.07063 -0.11255
O23 -0.00828 -0.02903 -0.00351
O24 -0.02008 -0.60620 0.03067
Al1 0.03862 0.20886 -0.00150
Al2 -0.09173 -0.13738 0.01768
Al3 0.08787 -0.03306 0.04067
Al4 0.05683 -0.02070 0.02341
Al5 -0.08556 0.11564 0.04819
Al6 -0.06537 -0.09062 -0.02570
Al7 -0.02176 -0.09166 0.09934
Al8 -0.10477 0.27419 -0.08095
Al9 -0.00850 -0.08872 -0.01452
Al10 0.05850 -0.03089 0.02079
P1 0.00466 0.13279 0.05624
P2 -0.19688 -0.01845 -0.27963
P3 -0.20468 -0.15973 -0.15058
P4 0.07099 0.49704 -0.10633

strain yy -1%
stress -0.8359 -3.3781 -1.0127 0.0234 -0.0592 0.0490
ε∞ 2.486711 2.485405 2.458798 -0.034745 0.015371 0.014670
N1 0.12886 0.31360 -0.45821
N2 -0.25582 -0.13040 -0.06300
N3 0.46559 -1.44477 -0.08416
N4 -0.46794 1.45076 0.07903
N5 0.25072 0.11123 0.07656
N6 -0.12620 -0.34346 0.46375
O1 -0.01575 -0.04346 0.02904
O2 0.05410 0.06702 0.03853
O3 0.04993 -0.06486 0.04443
O4 -0.02347 -0.11186 -0.06026
O5 0.01549 0.08857 -0.02355
O6 -0.19976 -0.43744 -0.14375
O7 -0.01346 -0.03647 -0.00420
O8 0.03093 0.08754 -0.03719
O9 -0.01524 -0.00418 -0.00806
O10 -0.01769 -0.02958 0.03908
O11 0.00116 0.05503 0.05367
O12 -0.06883 0.35002 -0.20432
O13 0.02756 0.01121 0.03035
O14 0.02693 0.19106 -0.15587
O15 -0.08529 0.12701 -0.04755
O16 -0.06127 0.04328 -0.01367
O17 0.00007 -0.04362 0.01981
O18 -0.04178 0.04240 0.04279
O19 0.02718 -0.05250 0.02596
O20 0.00307 0.16938 -0.01481
O21 -0.18920 -0.46283 -0.12109
O22 -0.03590 0.07018 0.11742
O23 0.00916 0.03058 0.00478
O24 0.02576 0.67045 -0.03555
Al1 -0.04329 -0.24044 0.00565
Al2 0.09697 0.14529 -0.01621
Al3 -0.09355 0.04270 -0.03926
Al4 -0.06191 0.01650 -0.02484
Al5 0.09509 -0.12453 -0.05750
Al6 0.07233 0.09076 0.02660
Al7 0.02272 0.09026 -0.10339
Al8 0.11138 -0.30388 0.08595
Al9 0.01177 0.09239 0.01524
Al10 -0.06045 0.03080 -0.02020
P1 -0.00715 -0.14808 -0.05062
P2 0.21356 0.01884 0.30672
P3 0.22141 0.17894 0.16728
P4 -0.07780 -0.56348 0.11463

strain zz +1%
stress 0.9128 0.9973 2.9701 -0.0788 -0.0858 -0.0487
ε∞ 2.480240 2.489919 2.462948 -0.034589 0.014956 0.015390
N1 -0.17519 -0.57530 0.70472
N2 0.08434 0.03444 0.03220
N3 0.00293 -0.00040 -0.00228
N4 -0.00324 0.00188 -0.00479
N5 -0.08322 -0.04738 -0.01751
N6 0.19010 0.58615 -0.73312
O1 -0.06705 0.03972 -0.04034
O2 0.02153 0.07543 -0.04243
O3 -0.15682 0.07557 -0.28962
O4 -0.04775 0.08036 0.30160
O5 0.12986 -0.19018 -0.36501
O6 -0.07050 0.05096 -0.05032
O7 -0.05991 -0.00525 0.11132
O8 -0.02011 0.04317 0.05760
O9 -0.03547 0.10225 0.03489
O10 -0.00969 -0.04107 -0.08793
O11 0.03792 -0.02379 -0.02182
O12 -0.04141 -0.10697 -0.04983
O13 0.02900 0.00907 0.08153
O14 -0.09788 -0.14364 0.16621
O15 -0.04596 -0.02560 -0.01123
O16 -0.04191 0.10197 0.00458
O17 -0.04376 -0.04606 -0.02272
O18 -0.09369 0.03289 -0.20367
O19 0.01074 0.00460 0.00774
O20 -0.06719 0.09775 0.15852
O21 -0.01231 0.03152 0.05545
O22 0.12016 -0.13100 -0.28229
O23 0.00713 0.00440 0.00820
O24 0.05397 -0.00343 -0.05507
Al1 0.15907 -0.13610 0.03994
Al2 0.16864 -0.02625 0.05073
Al3 0.12923 0.07496 0.03819
Al4 -0.02960 -0.10767 0.01632
Al5 -0.08359 -0.08889 -0.02324
Al6 0.10125 -0.01159 -0.06617
Al7 -0.04620 -0.05197 0.11060
Al8 0.04330 -0.10566 -0.03510
Al9 0.00902 -0.08880 -0.05041
Al10 0.12301 0.20620 -0.02772
P1 0.02309 0.03382 0.34904
P2 -0.22345 0.15949 0.26708
P3 -0.11749 0.29408 -0.05251
P4 0.22906 -0.18365 -0.06133

strain zz -1%
stress -0.9168 -1.0167 -3.0936 0.0892 0.0937 0.0534
ε∞ 2.486448 2.494345 2.448605 -0.034169 0.015099 0.014952
N1 0.18506 0.60877 -0.73159
N2 -0.08676 -0.03451 -0.03222
N3 -0.00260 -0.00142 0.00462
N4 0.00428 -0.00024 0.00496
N5 0.08408 0.04900 0.01573
N6 -0.20172 -0.61923 0.75662
O1 0.07422 -0.03585 0.04098
O2 -0.02383 -0.07973 0.04416
O3 0.17328 -0.08002 0.30177
O4 0.05576 -0.09128 -0.32799
O5 -0.14463 0.20462 0.40322
O6 0.07160 -0.05231 0.04911
O7 0.06888 0.00740 -0.11755
O8 0.02284 -0.05787 -0.06556
O9 0.04069 -0.11166 -0.03319
O10 0.00677 0.03947 0.08581
O11 -0.03382 0.02422 0.02456
O12 0.04704 0.11033 0.06154
O13 -0.03255 -0.00901 -0.08847
O14 0.10595 0.15371 -0.17722
O15 0.05435 0.02333 0.00304
O16 0.04623 -0.11115 -0.00333
O17 0.04466 0.05126 0.02466
O18 0.10970 -0.04017 0.21494
O19 -0.00358 -0.00097 -0.00775
O20 0.06988 -0.10747 -0.15972
O21 0.00710 -0.03368 -0.05414
O22 -0.13703 0.14012 0.30184
O23 -0.00744 -0.00458 -0.00691
O24 -0.05336 0.00496 0.05369
Al1 -0.17590 0.14790 -0.04031
Al2 -0.18632 0.02871 -0.06443
Al3 -0.13539 -0.08071 -0.03028
Al4 0.03188 0.12414 -0.01974
Al5 0.08699 0.10229 0.01479
Al6 -0.10888 0.01190 0.07362
Al7 0.04921 0.05193 -0.11913
Al8 -0.05200 0.11778 0.04897
Al9 -0.01048 0.09783 0.05426
Al10 -0.12871 -0.22510 0.02928
P1 -0.03596 -0.02651 -0.35760
P2 0.24062 -0.17426 -0.30358
P3 0.12643 -0.32072 0.05406
P4 -0.24658 0.19875 0.07447

strain yz +2%
stress 0.0963 -0.0772 -0.2145 2.5230 -0.0681 0.0940
ε∞ 2.484377 2.494699 2.455396 -0.024636 0.014627 0.015347
N1 0.33738 0.93357 -1.22079
N2 0.30233 0.12301 0.06638
N3 -0.04966 0.17579 0.00558
N4 0.06038 -0.16368 -0.00161
N5 -0.28845 -0.15355 -0.09938
N6 -0.31015 -0.93968 1.23234
O1 -0.00106 -0.05888 0.10325
O2 -0.05162 -0.13489 0.15836
O3 0.16761 -0.18513 0.16609
O4 -0.07452 0.19753 0.23674
O5 0.08753 0.01955 -0.46075
O6 0.15020 0.25866 0.25863
O7 -0.03261 -0.01522 0.01195
O8 -0.00351 0.03451 0.12027
O9 -0.12852 0.01025 0.29483
O10 -0.13456 -0.11372 -0.07001
O11 -0.02997 -0.05413 -0.03679
O12 -0.09697 0.41620 -0.31614
O13 0.06894 -0.02274 0.04104
O14 0.06094 0.36853 -0.36685
O15 -0.00826 0.08507 -0.07916
O16 -0.02528 0.02217 0.22720
O17 -0.02608 0.01410 -0.06212
O18 0.07688 -0.10352 0.06518
O19 -0.01059 -0.03525 0.04993
O20 -0.10674 0.09501 0.16747
O21 0.13932 0.29056 0.13298
O22 0.17207 -0.25145 -0.31222
O23 -0.00839 -0.00378 -0.01059
O24 -0.05131 0.01770 -0.07824
Al1 -0.00300 0.01390 -0.31310
Al2 -0.14149 0.02477 -0.12417
Al3 0.23212 0.08690 0.17901
Al4 0.09796 0.02050 -0.26006
Al5 -0.24798 0.04984 -0.14485
Al6 0.15837 -0.00756 -0.08479
Al7 -0.05158 0.15395 -0.14321
Al8 -0.01236 -0.08432 -0.17422
Al9 0.27904 -0.05251 -0.19691
Al10 0.01557 -0.02232 0.43246
P1 -0.02957 0.20543 0.03515
P2 -0.11346 -0.64617 0.31102
P3 -0.26718 -0.39066 0.63479
P4 -0.10183 -0.17833 -0.37462

strain yz -2%
stress -0.0928 0.0070 0.1216 -2.5132 0.0677 -0.0967
ε∞ 2.482748 2.490141 2.456684 -0.044065 0.015619 0.015019
N1 -0.30647 -0.87549 1.13323
N2 -0.30832 -0.12350 -0.06570
N3 0.04576 -0.16463 0.00015
N4 -0.05583 0.15278 -0.00387
N5 0.29300 0.15510 0.09533
N6 0.28225 0.87918 -1.14431
O1 0.01022 0.06289 -0.10013
O2 0.04623 0.11590 -0.15070
O3 -0.15295 0.18071 -0.16083
O4 0.08219 -0.20694 -0.25342
O5 -0.08433 -0.00460 0.45535
O6 -0.16316 -0.27492 -0.27098
O7 0.03236 0.01332 -0.01037
O8 0.00356 -0.04441 -0.11658
O9 0.13335 -0.02148 -0.28343
O10 0.13671 0.11235 0.07025
O11 0.03498 0.05303 0.03488
O12 0.08653 -0.37392 0.28538
O13 -0.07364 0.01972 -0.04872
O14 -0.05554 -0.33313 0.32302
O15 0.00876 -0.08134 0.07355
O16 0.03087 -0.04916 -0.22214
O17 0.02395 0.00243 0.06736
O18 -0.06983 0.09623 -0.06451
O19 0.01881 0.03804 -0.05132
O20 0.11731 -0.10432 -0.17666
O21 -0.14783 -0.30584 -0.13773
O22 -0.18913 0.26501 0.33511
O23 0.00891 0.00420 0.01189
O24 0.04554 -0.01834 0.08020
Al1 -0.00951 -0.00916 0.30914
Al2 0.14010 -0.02658 0.11676
Al3 -0.24559 -0.08830 -0.19038
Al4 -0.10154 0.00322 0.26564
Al5 0.26025 -0.03955 0.14225
Al6 -0.16240 0.01854 0.10489
Al7 0.05601 -0.14365 0.12070
Al8 0.00952 0.09296 0.18458
Al9 -0.28411 0.07395 0.20171
Al10 -0.02654 -0.00293 -0.42851
P1 0.02728 -0.20856 -0.03233
P2 0.13481 0.61629 -0.27977
P3 0.28043 0.35093 -0.60528
P4 0.08702 0.19398 0.38630

strain xz +2%
stress 0.2931 0.1159 -0.2025 -0.0677 2.3277 0.1203
ε∞ 2.484742 2.493860 2.456747 -0.035107 0.023659 0.015546
N1 0.02687 0.33413 -0.36180
N2 0.59607 0.30315 0.17395
N3 0.03293 -0.04111 0.00548
N4 -0.01687 0.05310 -0.00600
N5 -0.60284 -0.28890 -0.16816
N6 -0.04188 -0.30915 0.38915
O1 -0.29953 0.03760 -0.17724
O2 -0.03001 -0.07010 0.05107
O3 -0.38635 0.15193 -0.33802
O4 0.10718 -0.09267 -0.11191
O5 -0.16913 0.09098 0.34485
O6 -0.07132 0.12706 -0.08921
O7 -0.09384 -0.02844 -0.08707
O8 -0.01263 -0.03069 -0.05222
O9 -0.01484 -0.09642 -0.05521
O10 -0.33157 -0.13140 0.03181
O11 0.09412 -0.01894 0.06526
O12 0.01984 -0.06802 -0.11190
O13 -0.02341 0.09301 0.06250
O14 -0.02265 0.07584 -0.22879
O15 -0.05276 -0.01043 -0.12410
O16 0.06690 -0.05905 -0.10289
O17 -0.01895 -0.02481 -0.11261
O18 -0.23836 0.08802 -0.21628
O19 0.01000 0.00467 -0.06990
O20 0.12336 -0.10802 -0.13257
O21 0.25128 0.13288 0.01660
O22 -0.13931 0.15097 0.27431
O23 -0.00205 -0.01151 0.01590
O24 -0.03509 -0.05139 0.10396
Al1 -0.02552 -0.02049 0.32956
Al2 -0.21119 -0.14686 0.36619
Al3 -0.07493 0.25179 0.23545
Al4 -0.05841 0.08330 -0.04572
Al5 -0.21251 -0.23780 -0.16699
Al6 0.24131 0.16242 0.20790
Al7 -0.27320 -0.02868 -0.04910
Al8 0.31418 0.00370 0.05764
Al9 0.14218 0.28268 0.04377
Al10 0.14941 -0.01868 0.22628
P1 0.66540 -0.00360 0.03960
P2 -0.07346 -0.13788 -0.46689
P3 0.41067 -0.30430 -0.27931
P4 0.28092 -0.08791 0.51268

strain xz -2%
stress -0.3402 -0.1131 0.1559 0.0686 -2.3237 -0.1170
ε∞ 2.482853 2.490880 2.455496 -0.033572 0.006536 0.014920
N1 -0.03450 -0.32684 0.35603
N2 -0.61342 -0.31219 -0.16674
N3 -0.03218 0.03974 -0.00370
N4 0.01751 -0.05227 0.00623
N5 0.61833 0.29859 0.16055
N6 0.04947 0.30338 -0.38491
O1 0.32478 -0.04027 0.18129
O2 0.02462 0.06056 -0.04505
O3 0.41852 -0.17135 0.37098
O4 -0.10467 0.08296 0.10434
O5 0.15914 -0.08694 -0.31925
O6 0.08769 -0.12859 0.10427
O7 0.08117 0.03112 0.07860
O8 0.01156 0.02609 0.05549
O9 0.02086 0.09024 0.04215
O10 0.33231 0.13699 -0.02646
O11 -0.10003 0.02088 -0.06643
O12 -0.02306 0.07191 0.11339
O13 0.01888 -0.09338 -0.06681
O14 0.02390 -0.07707 0.22991
O15 0.07789 0.00210 0.14001
O16 -0.06558 0.05799 0.09655
O17 0.03325 0.02741 0.11264
O18 0.26703 -0.09927 0.24898
O19 -0.00451 -0.00415 0.06471
O20 -0.11737 0.09765 0.12363
O21 -0.25264 -0.13446 -0.01485
O22 0.13729 -0.13587 -0.25674
O23 0.00113 0.01222 -0.01679
O24 0.03466 0.04869 -0.10061
Al1 0.00991 0.03265 -0.32161
Al2 0.19385 0.14205 -0.34414
Al3 0.05445 -0.26233 -0.24352
Al4 0.05564 -0.08042 0.04505
Al5 0.22025 0.25237 0.17796
Al6 -0.26112 -0.16663 -0.22563
Al7 0.26422 0.02716 0.06643
Al8 -0.32302 0.00593 -0.08630
Al9 -0.14925 -0.27400 -0.05315
Al10 -0.15756 0.01455 -0.23165
P1 -0.66154 0.02395 -0.07883
P2 0.08324 0.13872 0.44865
P3 -0.40646 0.29115 0.25388
P4 -0.31465 0.10900 -0.52854

strain xy +2%
stress 0.5345 -0.1167 -0.0988 0.0954 0.1117 2.1755
ε∞ 2.485008 2.493812 2.456472 -0.034336 0.014495 0.024299
N1 -0.03293 -0.24443 0.32418
N2 1.00496 0.50389 0.29872
N3 0.27031 -0.90304 -0.04654
N4 -0.26911 0.91315 0.05589
N5 -1.01215 -0.49364 -0.28286
N6 0.01816 0.25165 -0.30070
O1 0.48626 0.00869 0.05012
O2 0.11004 -0.12302 -0.06124
O3 0.15633 -0.15166 0.18201
O4 0.17513 0.01381 -0.12469
O5 -0.10078 0.00287 0.11519
O6 0.22862 0.34532 0.12493
O7 0.10284 0.03585 -0.04588
O8 -0.07426 -0.09488 -0.00972
O9 -0.06190 0.10111 -0.11145
O10 0.16958 0.10956 -0.11298
O11 -0.05170 0.03206 -0.02972
O12 -0.14495 0.13973 -0.13470
O13 0.16444 -0.01029 0.10917
O14 -0.06016 -0.04745 0.05023
O15 -0.17460 0.13671 -0.02738
O16 -0.01230 0.08894 -0.07397
O17 0.03226 0.00270 -0.05214
O18 -0.06342 0.09113 0.09455
O19 0.39489 -0.08977 -0.01631
O20 -0.20449 -0.01111 -0.09606
O21 0.18129 0.33029 0.10721
O22 -0.26009 0.08578 0.17755
O23 -0.01797 -0.00638 0.00842
O24 -0.01437 0.01805 -0.04863
Al1 -0.23137 0.05311 0.01344
Al2 0.05235 -0.15938 -0.09691
Al3 0.10572 0.19024 0.23998
Al4 0.24755 0.06010 0.07876
Al5 0.15044 -0.19064 -0.27432
Al6 0.13777 -0.15706 0.18154
Al7 0.02138 -0.01572 -0.01098
Al8 -0.11097 -0.18949 0.05131
Al9 0.24163 0.02509 0.27438
Al10 -0.39781 0.09123 -0.03329
P1 -0.16016 0.00117 -0.03373
P2 -0.28637 -0.41433 -0.09433
P3 -0.21319 -0.45218 -0.30317
P4 -0.49691 0.12222 -0.11589

strain xy -2%
stress -0.5980 0.0749 0.1049 -0.0954 -0.1256 -2.1846
ε∞ 2.482368 2.491199 2.455167 -0.034496 0.015609 0.006090
N1 0.02946 0.24357 -0.32917
N2 -1.06971 -0.51700 -0.31880
N3 -0.27481 0.86618 0.04470
N4 0.27447 -0.87636 -0.05426
N5 1.07502 0.50793 0.30324
N6 -0.01422 -0.25017 0.30134
O1 -0.49344 -0.01294 -0.04435
O2 -0.10845 0.10448 0.06296
O3 -0.14833 0.14965 -0.17485
O4 -0.17861 -0.01463 0.12863
O5 0.09960 -0.00693 -0.11281
O6 -0.24825 -0.37473 -0.14449
O7 -0.10401 -0.03716 0.05299
O8 0.07500 0.09984 0.00913
O9 0.04520 -0.08557 0.11170
O10 -0.18072 -0.11371 0.12013
O11 0.04480 -0.02223 0.03301
O12 0.14016 -0.13353 0.12321
O13 -0.15573 0.00886 -0.10519
O14 0.05639 0.04912 -0.05751
O15 0.15536 -0.13076 0.02572
O16 0.01451 -0.08267 0.07020
O17 -0.03577 -0.02379 0.04810
O18 0.04933 -0.08262 -0.09629
O19 -0.38968 0.08965 0.02199
O20 0.20032 0.02338 0.09775
O21 -0.19073 -0.36135 -0.12089
O22 0.25286 -0.08659 -0.16675
O23 0.01920 0.00845 -0.00663
O24 0.01130 -0.02194 0.04841
Al1 0.23917 -0.05184 -0.01074
Al2 -0.03735 0.16298 0.09907
Al3 -0.11845 -0.18035 -0.24500
Al4 -0.24484 -0.07587 -0.07985
Al5 -0.14949 0.17780 0.27911
Al6 -0.11079 0.14923 -0.18734
Al7 -0.00792 0.00600 0.01678
Al8 0.11488 0.19104 -0.05488
Al9 -0.23069 -0.02899 -0.27939
Al10 0.39955 -0.06698 0.02775
P1 0.15611 0.00169 0.03897
P2 0.29924 0.43916 0.11293
P3 0.23008 0.48066 0.30342
P4 0.50999 -0.12094 0.10801
```

For the strain xx, ε∞ xx has the slope (2.493340 − 2.473811)/0.02 = 0.9764. The slope of the inverse is −ε∞⁻¹ (slope) ε∞⁻¹. Here and for the indices, ε∞ is the unstrained one of the permittivity's run, from a mesh of 3×3×2, whose xx, yy, zz, yz, xz and xy are 2.4837, 2.4920, 2.4562, -0.0343, 0.0154, 0.0153. With the light's pairs xx, yy, zz, yz, xz and xy as rows and the strains as columns, and averaged over the symmetry, p with the atoms held is:

```
-0.158   0.055   0.050  -0.007  -0.007  -0.010
 0.056  -0.111   0.036  -0.021  -0.012  -0.010
 0.052   0.052  -0.119   0.003  -0.004  -0.005
 0.003  -0.006   0.002  -0.080   0.006   0.000
-0.006   0.005   0.002   0.005  -0.070   0.004
 0.002  -0.008  -0.004  -0.001  -0.003  -0.073
```

The strain's forces shift the atoms by the inverse of the force constants times those forces, and the Raman tensors turn the shifts into a further change of ε∞, 4π/V times their product. That adds:

```
 0.192   0.127   0.145  -0.004  -0.011   0.003
 0.126   0.268   0.189   0.002   0.006   0.004
 0.142   0.148   0.225  -0.005  -0.024   0.007
-0.003  -0.001  -0.019   0.044  -0.004  -0.006
 0.009  -0.005  -0.012  -0.013   0.032   0.004
 0.003   0.013   0.020   0.001   0.012   0.031
```

So the whole tensor is:

```
 0.034   0.182   0.195  -0.011  -0.017  -0.007
 0.182   0.157   0.224  -0.018  -0.006  -0.005
 0.195   0.200   0.106  -0.002  -0.028   0.002
 0.000  -0.008  -0.017  -0.035   0.002  -0.007
 0.004   0.000  -0.010  -0.008  -0.038   0.007
 0.005   0.006   0.016   0.000   0.009  -0.042
```

The strain xx was repeated from a mesh of 4×3×3, which returned these values of ε∞ for its two senses:

```
2.493873 2.488739 2.453284 -0.034383 0.015791 0.015174
2.474336 2.495683 2.459560 -0.034225 0.014993 0.015417
```

Its largest entry is p₂₃ = 0.224. The tests of the frequencies move the ions' part by up to 0.0001, and the Raman tensors' error by up to 0.0034. That repeat moves its column by up to 0.0001. In quadrature, and rounded up, that is ±0.004. The cutoff and the size of the strains weren't tested.

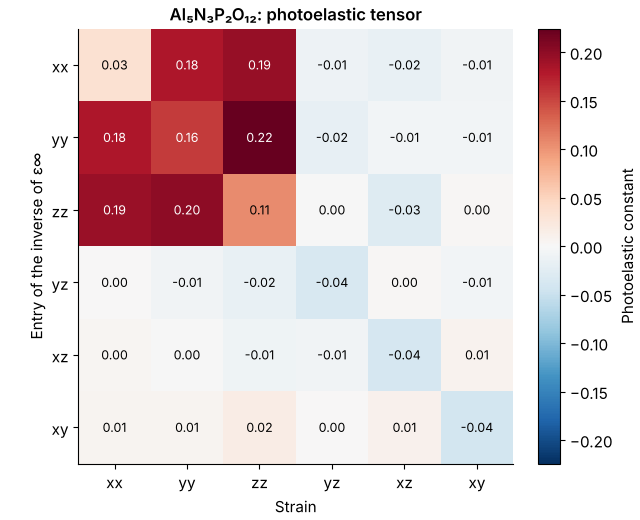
The photoelastic constants of polymorph S1 of Al5N3P2O12, with the atoms free: the change of each entry of the inverse of ε∞ for each strain.

The same stresses and forces give the elastic constants in GPa, with the atoms free:

```
163.7   41.8   45.3    1.3   10.3   12.8
 41.8   97.4   35.7   -0.7    7.7    3.3
 45.3   35.7  109.5    2.2    8.3   -0.5
  1.3   -0.7    2.2   39.3    4.8    2.6
 10.3    7.7    8.3    4.8   37.5   -0.5
 12.8    3.3   -0.5    2.6   -0.5   32.9
```

Their inverse gives the strains for a pressure of 1 GPa as -0.3048, -0.7187, -0.5786, -0.0273, 0.3633, 0.1889%. Through p, ε∞ then changes by 0.01615, 0.01870 and 0.01661 along x, y and z, and over 2n that is 0.00512, 0.00592 and 0.00530 in the index for each GPa.

Sound bends light in proportion to n⁶p²/ρv³. The density ρ is 2593 kg/m³, and the speed v of a compression along each axis, taken as √(C/ρ) with that axis's own constant, is 7945, 6130 and 6499 m/s. With the light's polarisation as rows and the sound's direction as columns, the figures in 10⁻¹⁵ s³/kg are:

```
0.01  0.85  0.82
0.39  0.64  1.09
0.43  1.00  0.23
```

That leaves out the coupling to shear waves along an axis of low symmetry.

The error bars are numerical, and rounded up. They leave out the functional's own error, which is usually the larger, and all effects of temperature.

These are this log's own runs. The modes and the unstrained crystal's tensors are from those of the earlier logs, whose wall times name their builds.

```
Our DFT code, r²SCAN+rVV10, the stress and forces of a strained cell: 44 atoms (P1 at rest), 4×3×3 k-points, 500 eV, 13 s (median of 12 runs) on one NVIDIA H100 GPU
Our DFT code, r²SCAN, ε∞ of a strained cell: 44 atoms (P1 at rest), 3×3×2 k-points, 500 eV, 36 s (median of 12 runs) on one NVIDIA H100 GPU; the unmoved cell's ε∞ took 4 s, but in a newer build
Our DFT code, r²SCAN, ε∞ of a strained cell, from a finer mesh: 44 atoms (P1 at rest), 4×3×3 k-points, 500 eV, 66 s (median of 2 runs) on one NVIDIA H100 GPU
```
